# Growing a film: the amorphous limit and substrates: RbMg2Tl4HgI10, polymorph F1

The nominal charges in RbMg2Tl4HgI10 are Rb +1, Mg +2, Tl +1, Hg +1 and I -1.

Five copies of S1, of 108 atoms each, were melted in the learned potential at 1600 K, which is superheated and no melting point, and held there for 8 ps. Each liquid was relaxed as it stood, and also cooled from 1200 to 320 K at 27.5 K/ps and then relaxed.

To melt it, the crystal was expanded and heated in steps. The slowest element's mean square displacement in each step, as the median of the five, and then in each held liquid over its second half:
```
1200 K  1.59 Å²
1600 K  5.49 Å²
in the liquids: 9.8 8.6 8.6 9.1 9.4 Å²
```

Energies in meV/atom at 0 K. Strongest Bragg peak (S1 has 0.87; above 0.5 not counted as a glass). Share of the nominal anions bonded to another one.
```
melt  quench   E - E(S1)  V/V(S1)  Bragg peak  paired anions
   1  at once      +61.0     1.09        0.21           0.00
   2  at once      +69.5     1.10        0.16           0.00
   3  at once      +63.1     1.08        0.14           0.00
   4  at once      +61.4     1.09        0.24           0.00
   5  at once      +61.5     1.09        0.15           0.00
   1  cooled       +55.4     1.10        0.17           0.00
   2  cooled       +56.2     1.08        0.17           0.00
   3  cooled       +56.5     1.09        0.23           0.00
   4  cooled       +62.5     1.10        0.20           0.00
   5  cooled       +58.7     1.11        0.20           0.00
at once: 5 glasses, lowest +61.0, mean +63.3, standard deviation 3.6
cooled: 5 glasses, lowest +55.4, mean +57.9, standard deviation 2.9
```

The samples are small and were cooled in picoseconds, so a real amorphous film would lie lower, and the limit is an upper bound. The standard deviation is between melts, and leaves out the error of the potential. Only lattices were compared, with nothing calculated of the interface or of reactions at it. Matches in large cells often arise by chance.

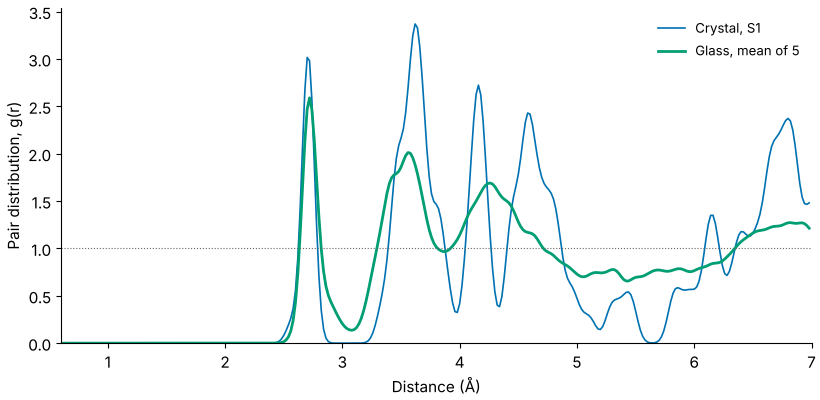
The pair distribution of all atoms in S1 and in the cooled glasses, broadened by 0.05 Å.

Each close polymorph's matches follow. Planes are indexed in the conventional cell on the first line, and a positive strain stretches the film.

```
F1: P2, a b c 10.515 13.057 10.532, angles 90.0 103.7 90.0, from DFT, at this ordering's positions with shared sites taken as one
substrate  face        film plane  cells, film:substrate  area (Å²)  film's strains (%)
MgO        (1 1 1)     (0 1 0)                      1:14      106.3  +1.37 -2.57
substrates that match: 1 of 29
```

```
S27: C222, a b c 13.069 16.350 13.284, angles 90.0 90.0 90.0, from DFT
substrate  face        film plane  cells, film:substrate  area (Å²)  film's strains (%)
MgO        (1 1 1)     (0 0 1)                      1:14      106.3  +2.05 -2.55
substrates that match: 1 of 29
```

```
F3: P1, a b c 10.553 10.570 12.930, angles 89.8 89.5 76.8, from DFT, at this ordering's positions with shared sites taken as one
substrates that match: 0 of 29
```

```
S253: Pm, a b c 10.418 13.493 10.432, angles 90.0 103.5 90.0, from DFT
substrate  face        film plane  cells, film:substrate  area (Å²)  film's strains (%)
MgO        (1 1 1)     (0 1 0)                      1:14      106.3  +2.32 -1.75
substrates that match: 1 of 29
```

```
S118: C222, a b c 13.014 16.481 13.321, angles 90.0 90.0 90.0, from DFT
substrate  face        film plane  cells, film:substrate  area (Å²)  film's strains (%)
MgO        (1 1 1)     (0 0 1)                      1:14      106.3  +1.66 -2.53
substrates that match: 1 of 29
```

```
S378: P1, a b c 10.512 10.555 13.183, angles 90.2 90.2 102.0, from DFT
substrates that match: 0 of 29
```

```
S639: P1, a b c 10.539 10.549 13.301, angles 90.0 90.1 100.7, from DFT
substrate  face        film plane  cells, film:substrate  area (Å²)  film's strains (%)
GaAs       (1 1 1)     (0 0 1)                       1:8      110.6  +2.86 -1.60
Ge         (1 1 1)     (0 0 1)                       1:8      110.7  +2.94 -1.51
substrates that match: 2 of 29
```

```
S14: P1, a b c 4.533 13.706 22.228, angles 94.5 90.3 90.2, from DFT, at this ordering's positions with shared sites taken as one
substrate  face        film plane  cells, film:substrate  area (Å²)  film's strains (%)
TiO2       (0 0 1)     (0 0 1)                       1:3       63.0  +1.16 +0.26
MgF2       (0 0 1)     (0 0 1)                       1:3       63.3  +1.43 +0.53
CdTe       (0 0 1)     (0 0 1)                       1:3       63.8  +1.82 +0.91
KBr        (0 0 1)     (0 0 1)                       1:3       64.1  +2.03 +1.12
KCl        (0 0 1)     (0 1 0)                       1:5       97.0  -0.87 -2.84
LiF        (0 0 1)     (0 0 1)                      2:15      118.6  -1.85 -2.72
substrates that match: 6 of 29
```

```
S33: P1, a b c 4.501 14.043 21.892, angles 83.0 84.4 89.8, from DFT
substrate  face        film plane  cells, film:substrate  area (Å²)  film's strains (%)
MgF2       (0 0 1)     (0 0 1)                       1:3       63.3  +2.09 -1.84
TiO2       (0 0 1)     (0 0 1)                       1:3       63.0  +1.82 -2.10
CdTe       (0 0 1)     (0 0 1)                       1:3       63.8  +2.49 -1.46
KBr        (0 0 1)     (0 0 1)                       1:3       64.1  +2.70 -1.26
substrates that match: 4 of 29
```

```
S65: P1, a b c 4.568 13.581 22.289, angles 94.8 90.2 90.2, from DFT
substrate  face        film plane  cells, film:substrate  area (Å²)  film's strains (%)
TiO2       (0 0 1)     (0 0 1)                       1:3       63.0  +1.25 +0.31
MgF2       (0 0 1)     (0 0 1)                       1:3       63.3  +1.53 +0.58
CdTe       (0 0 1)     (0 0 1)                       1:3       63.8  +1.92 +0.96
KBr        (0 0 1)     (0 0 1)                       1:3       64.1  +2.13 +1.17
LiF        (0 0 1)     (0 0 1)                      2:15      118.6  -1.76 -2.68
substrates that match: 5 of 29
```

```
S48: P1, a b c 4.495 13.899 22.022, angles 93.9 91.2 90.3, from DFT
substrate  face        film plane  cells, film:substrate  area (Å²)  film's strains (%)
TiO2       (0 0 1)     (0 0 1)                       1:3       63.0  +1.98 -1.11
MgF2       (0 0 1)     (0 0 1)                       1:3       63.3  +2.25 -0.84
CdTe       (0 0 1)     (0 0 1)                       1:3       63.8  +2.64 -0.46
KBr        (0 0 1)     (0 0 1)                       1:3       64.1  +2.86 -0.26
KCl        (0 0 1)     (0 1 0)                       1:5       97.0  +0.46 -2.39
substrates that match: 5 of 29
```

Those substrates' conventional cells, in Å, as relaxed in r²SCAN+rVV10:
```
MgO      Fm-3m     4.187 4.187 4.187
GaAs     F-43m     5.649 5.649 5.649
Ge       Fd-3m     5.654 5.654 5.654
TiO2     P4_2/mnm  4.583 4.583 2.951
MgF2     P4_2/mnm  4.595 4.595 3.030
CdTe     F-43m     6.523 6.523 6.523
KBr      Fm-3m     6.537 6.537 6.537
KCl      Fm-3m     6.230 6.230 6.230
LiF      Fm-3m     3.977 3.977 3.977
```
